# Bound pairs of defects: K12Mg4Zn3Sn5F36, polymorph S57

The nominal charges in K12Mg4Zn3Sn5F36 are K +1, Mg +2, Zn +2, Sn +2 and F -1.

Defects of opposite charge attract, and two antisites that undo each other can sit side by side. So the cheapest neutral exchanges or pairs of vacancies were put in one cell and relaxed, the first on its chosen site and the second on the nearest site of its kind. A vacancy near its own interstitial wasn't tried. Such a pair may heal, but where it doesn't it can be much cheaper than the two apart. Such a cell is neutral, but its dipole still meets its images. That is taken away as for two point charges, of the size that the two have when apart, in the static permittivity, and half of it joins the error bar, taken at their nominal charges if those are larger.

The supercell of 120 atoms, the settings of VASP's r²SCAN+rVV10, the formation energy and the crystal's chemical potentials are those of the native point defects. There the perfect cell's energy was −1028.6469 eV, and HSE06's band edges gave E_v = −0.725 eV and a gap of 4.81 eV.

## The Mg-on-Zn antisite with the Zn-on-Mg antisite

The two sites are 3.98 Å apart in the perfect crystal. VASP printed this energy after each step of the relaxation, in eV, and then these last iterations.

```
   1 F= -.10284609E+04 E0= -.10284609E+04  d E =-.819599E-12
   1 F= -.10286151E+04 E0= -.10286151E+04  d E =-.102862E+04
   2 F= -.10286360E+04 E0= -.10286360E+04  d E =-.102864E+04
   3 F= -.10286408E+04 E0= -.10286408E+04  d E =-.102864E+04
   4 F= -.10286430E+04 E0= -.10286430E+04  d E =-.102864E+04
   5 F= -.10286438E+04 E0= -.10286438E+04  d E =-.102864E+04
   1 F= -.10286441E+04 E0= -.10286441E+04  d E =-.128502E-16
   1 F= -.10284906E+04 E0= -.10284906E+04  d E =-.367800E-31
   1 F= -.10286433E+04 E0= -.10286433E+04  d E =-.102104E-17

       N       E                     dE             d eps       ncg     rms          rms(c)
...
DAV:  10    -0.102865009218E+04    0.19261E-02   -0.31458E-02   960   0.444E-01    0.558E-01
DAV:  11    -0.102864544326E+04    0.46489E-02   -0.24804E-02  1144   0.489E-01    0.219E-01
DAV:  12    -0.102864717557E+04   -0.17323E-02   -0.34190E-02  1208   0.696E-01    0.474E-01
DAV:  13    -0.102864365967E+04    0.35159E-02   -0.10381E-02  1408   0.408E-01    0.270E-01
DAV:  14    -0.102864311782E+04    0.54185E-03   -0.13840E-02   944   0.287E-01    0.690E-02
DAV:  15    -0.102864333713E+04   -0.21931E-03   -0.19308E-03   880   0.115E-01
   1 F= -.10286433E+04 E0= -.10286433E+04  d E =-.102104E-17

  free  energy   TOTEN  =     -1028.64333713 eV
  energy  without entropy=    -1028.64333713  energy(sigma->0) =    -1028.64333713
```

With the other k-point the same atoms gave this.

```
   1 F= -.10286655E+04 E0= -.10286655E+04  d E =-.268011E-29
```

Among the native defects, the two relaxed states gave these values.

| State | E_defect − E_perfect (eV) | Far atoms' constant (V) | E_corr (eV) | E_f against the pure elements, at E_F = 0 (eV) |
|---|---|---|---|---|
| Mg-on-Zn antisite at 0 | 0.793 | 0.000 | 0.000 | −3.74 |
| Zn-on-Mg antisite at 0 | −0.792 | 0.000 | 0.000 | 3.74 |

The pair's cell lies −1028.6433 − (−1028.6469) = 0.004 eV from the perfect one, and its largest force ended at 0.031 eV/Å. The relaxation and the second sampling of k took 34 min of wall time on 16 CPU cores. Far apart the two are cheapest at charges 0 and 0, where they cost (0.793) + (0.000) + (−0.792) + (0.000) = 0.001 eV, counting each one's difference and its correction. Their binding energy is 0.001 − (0.004) = 0.00 ± 0.01 eV, where a positive value means that they attract. The error bar covers the k-points, the corrections and the three relaxations, and leaves out strain between images and the functional. An exchange adds and removes nothing, so the pair costs 0.00 eV under any conditions.

## The Sn-on-Zn antisite with the Zn-on-Sn antisite

The two sites are 4.10 Å apart in the perfect crystal. VASP printed this energy after each step of the relaxation, in eV, and then these last iterations.

```
   1 F= -.10234005E+04 E0= -.10234005E+04  d E =-.516604E-14
   1 F= -.10265909E+04 E0= -.10265909E+04  d E =-.102659E+04
   2 F= -.10277841E+04 E0= -.10277841E+04  d E =-.102778E+04
   3 F= -.10281519E+04 E0= -.10281519E+04  d E =-.102815E+04
   4 F= -.10283048E+04 E0= -.10283048E+04  d E =-.102830E+04
   5 F= -.10283753E+04 E0= -.10283753E+04  d E =-.102838E+04
   6 F= -.10284070E+04 E0= -.10284070E+04  d E =-.102841E+04
   7 F= -.10284191E+04 E0= -.10284191E+04  d E =-.102842E+04
   8 F= -.10284268E+04 E0= -.10284268E+04  d E =-.102843E+04
   9 F= -.10284296E+04 E0= -.10284296E+04  d E =-.102843E+04
  10 F= -.10284313E+04 E0= -.10284313E+04  d E =-.102843E+04
   1 F= -.10284330E+04 E0= -.10284330E+04  d E =-.142498E-16
   1 F= -.10282974E+04 E0= -.10282974E+04  d E =-.327941E-35
   1 F= -.10284331E+04 E0= -.10284331E+04  d E =-.205091E-17

       N       E                     dE             d eps       ncg     rms          rms(c)
...
DAV:  10    -0.102843956570E+04    0.52173E-02   -0.26791E-02  1120   0.444E-01    0.428E-01
DAV:  11    -0.102843573676E+04    0.38289E-02   -0.38485E-02  1312   0.811E-01    0.251E-01
DAV:  12    -0.102843889213E+04   -0.31554E-02   -0.26127E-02  1288   0.862E-01    0.605E-01
DAV:  13    -0.102843291262E+04    0.59795E-02   -0.29095E-02  1368   0.584E-01    0.241E-01
DAV:  14    -0.102843297409E+04   -0.61474E-04   -0.10858E-02  1152   0.257E-01    0.819E-02
DAV:  15    -0.102843305814E+04   -0.84045E-04   -0.20762E-03  1040   0.140E-01
   1 F= -.10284331E+04 E0= -.10284331E+04  d E =-.205091E-17

  free  energy   TOTEN  =     -1028.43305814 eV
  energy  without entropy=    -1028.43305814  energy(sigma->0) =    -1028.43305814
```

With the other k-point the same atoms gave this.

```
   1 F= -.10284558E+04 E0= -.10284558E+04  d E =-.135876E-14
```

Among the native defects, the two relaxed states gave these values.

| State | E_defect − E_perfect (eV) | Far atoms' constant (V) | E_corr (eV) | E_f against the pure elements, at E_F = 0 (eV) |
|---|---|---|---|---|
| Sn-on-Zn antisite at 0 | −15.434 | 0.000 | 0.000 | 0.34 |
| Zn-on-Sn antisite at 0 | 15.461 | 0.000 | 0.000 | −0.32 |

The pair's cell lies −1028.4331 − (−1028.6469) = 0.214 eV from the perfect one, and its largest force ended at 0.036 eV/Å. The relaxation and the second sampling of k took 41 min of wall time on 16 CPU cores. Far apart the two are cheapest at charges 0 and 0, where they cost (−15.434) + (0.000) + (15.461) + (0.000) = 0.027 eV, counting each one's difference and its correction. Their binding energy is 0.027 − (0.214) = −0.19 ± 0.01 eV, where a positive value means that they attract. The error bar covers the k-points, the corrections and the three relaxations, and leaves out strain between images and the functional. An exchange adds and removes nothing, so the pair costs 0.21 eV under any conditions.

## The Mg-on-Sn antisite with the Sn-on-Mg antisite

The two sites are 4.14 Å apart in the perfect crystal. VASP printed this energy after each step of the relaxation, in eV, and then these last iterations.

```
   1 F= -.10205510E+04 E0= -.10205510E+04  d E =-.453263E-27
   1 F= -.10234464E+04 E0= -.10234464E+04  d E =-.102345E+04
   2 F= -.10255805E+04 E0= -.10255805E+04  d E =-.102558E+04
   3 F= -.10261288E+04 E0= -.10261288E+04  d E =-.102613E+04
   4 F= -.10262455E+04 E0= -.10262455E+04  d E =-.102625E+04
   5 F= -.10263572E+04 E0= -.10263572E+04  d E =-.102636E+04
   6 F= -.10264228E+04 E0= -.10264228E+04  d E =-.102642E+04
   7 F= -.10264712E+04 E0= -.10264712E+04  d E =-.102647E+04
   8 F= -.10265161E+04 E0= -.10265161E+04  d E =-.102652E+04
   9 F= -.10265480E+04 E0= -.10265480E+04  d E =-.102655E+04
  10 F= -.10265890E+04 E0= -.10265890E+04  d E =-.102659E+04
  11 F= -.10266498E+04 E0= -.10266498E+04  d E =-.102665E+04
  12 F= -.10266903E+04 E0= -.10266903E+04  d E =-.102669E+04
  13 F= -.10267614E+04 E0= -.10267614E+04  d E =-.102676E+04
  14 F= -.10268525E+04 E0= -.10268525E+04  d E =-.102685E+04
  15 F= -.10269499E+04 E0= -.10269499E+04  d E =-.102695E+04
  16 F= -.10270232E+04 E0= -.10270232E+04  d E =-.102702E+04
  17 F= -.10270925E+04 E0= -.10270925E+04  d E =-.102709E+04
  18 F= -.10271824E+04 E0= -.10271824E+04  d E =-.102718E+04
  19 F= -.10272959E+04 E0= -.10272959E+04  d E =-.102730E+04
  20 F= -.10273240E+04 E0= -.10273240E+04  d E =-.102732E+04
  21 F= -.10272873E+04 E0= -.10272873E+04  d E =-.102729E+04
  22 F= -.10274557E+04 E0= -.10274557E+04  d E =-.102746E+04
  23 F= -.10275533E+04 E0= -.10275533E+04  d E =-.102755E+04
  24 F= -.10275943E+04 E0= -.10275943E+04  d E =-.102759E+04
  25 F= -.10276299E+04 E0= -.10276299E+04  d E =-.102763E+04
  26 F= -.10276447E+04 E0= -.10276447E+04  d E =-.102764E+04
  27 F= -.10276513E+04 E0= -.10276513E+04  d E =-.102765E+04
  28 F= -.10276552E+04 E0= -.10276552E+04  d E =-.102766E+04
   1 F= -.10276577E+04 E0= -.10276577E+04  d E =-.338354E-21
   1 F= -.10275187E+04 E0= -.10275187E+04  d E =-.878357E-18
   1 F= -.10276558E+04 E0= -.10276558E+04  d E =-.286218E-22

       N       E                     dE             d eps       ncg     rms          rms(c)
...
DAV:  10    -0.102765758132E+04    0.93786E-03   -0.85819E-03  1160   0.274E-01    0.246E-01
DAV:  11    -0.102765655820E+04    0.10231E-02   -0.79881E-03  1184   0.316E-01    0.114E-01
DAV:  12    -0.102765698896E+04   -0.43076E-03   -0.60492E-03  1256   0.395E-01    0.258E-01
DAV:  13    -0.102765580780E+04    0.11812E-02   -0.56682E-03  1264   0.277E-01    0.107E-01
DAV:  14    -0.102765584395E+04   -0.36153E-04   -0.31688E-03   920   0.136E-01    0.429E-02
DAV:  15    -0.102765584352E+04    0.43714E-06   -0.36566E-04   528   0.702E-02
   1 F= -.10276558E+04 E0= -.10276558E+04  d E =-.286218E-22

  free  energy   TOTEN  =     -1027.65584352 eV
  energy  without entropy=    -1027.65584352  energy(sigma->0) =    -1027.65584352
```

With the other k-point the same atoms gave this.

```
   1 F= -.10276764E+04 E0= -.10276764E+04  d E =-.563078E-35
```

Among the native defects, the two relaxed states gave these values.

| State | E_defect − E_perfect (eV) | Far atoms' constant (V) | E_corr (eV) | E_f against the pure elements, at E_F = 0 (eV) |
|---|---|---|---|---|
| Mg-on-Sn antisite at 0 | 16.372 | 0.000 | 0.000 | −3.94 |
| Sn-on-Mg antisite at 0 | −16.176 | 0.000 | 0.000 | 4.13 |

The pair's cell lies −1027.6558 − (−1028.6469) = 0.991 eV from the perfect one, and its largest force ended at 0.134 eV/Å. The relaxation and the second sampling of k took 118 min of wall time on 16 CPU cores. Far apart the two are cheapest at charges 0 and 0, where they cost (16.372) + (0.000) + (−16.176) + (0.000) = 0.196 eV, counting each one's difference and its correction. Their binding energy is 0.196 − (0.991) = −0.79 ± 0.01 eV, where a positive value means that they attract. The error bar covers the k-points, the corrections and the three relaxations, and leaves out strain between images and the functional. An exchange adds and removes nothing, so the pair costs 0.99 eV under any conditions.

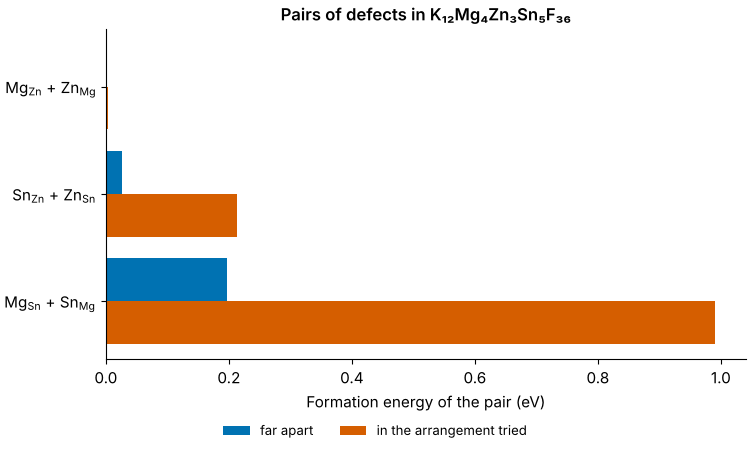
Each neutral pair's formation energy with its two defects far apart, and with the second on the nearest site of its kind to the first one's chosen site, which needn't be the closest pair in the crystal. The difference is their binding energy. A subscript is the site.

One arrangement of each pair was tried: the first defect on its chosen site, and the second on the nearest to that, which needn't be its own best. Another may bind more strongly.
